# Powder patterns and thermal motion: Sr3Sn2Mo7O28, polymorph F1

DFT here is VASP in r²SCAN+rVV10.

The nominal charges in Sr3Sn2Mo7O28 are Sr +2, Sn +4, Mo +6 and O -2.

The phonons here are calculated in the learned interatomic potential that was used for the structure search.

A powder pattern is how a laboratory would recognise the phase. The lines' places follow from the cell by Bragg's law, λ = 2d sin θ, and their strengths from the structure factor F = Σ f·exp(−2π² g·U·g)·exp(2πi g·r), summed over the atoms. Here g is the reciprocal vector of length 1/d, r an atom's place, U its tensor of mean square displacements, and f its scattering strength. For X-rays f starts at the atomic number and falls with sin θ/λ, and for neutrons it's a fixed length, which doesn't grow with the atomic number. Both come from standard tables for neutral, natural atoms. The wavelength is set to λ = 1.5406 Å (copper Kα₁) throughout.

Polymorph F1 is an ensemble of orderings. Patterns were simulated for ordering F1-1 (P1, 40 atoms) and ordering F1-2 (P1, 40 atoms), which stand for 83% and 17% of its weight at 300 K, each for itself and for any uncalculated orderings that are assigned to it. The drawn pattern is their sum with those weights. Each is a periodic ordering, so disorder within a crystal isn't included.

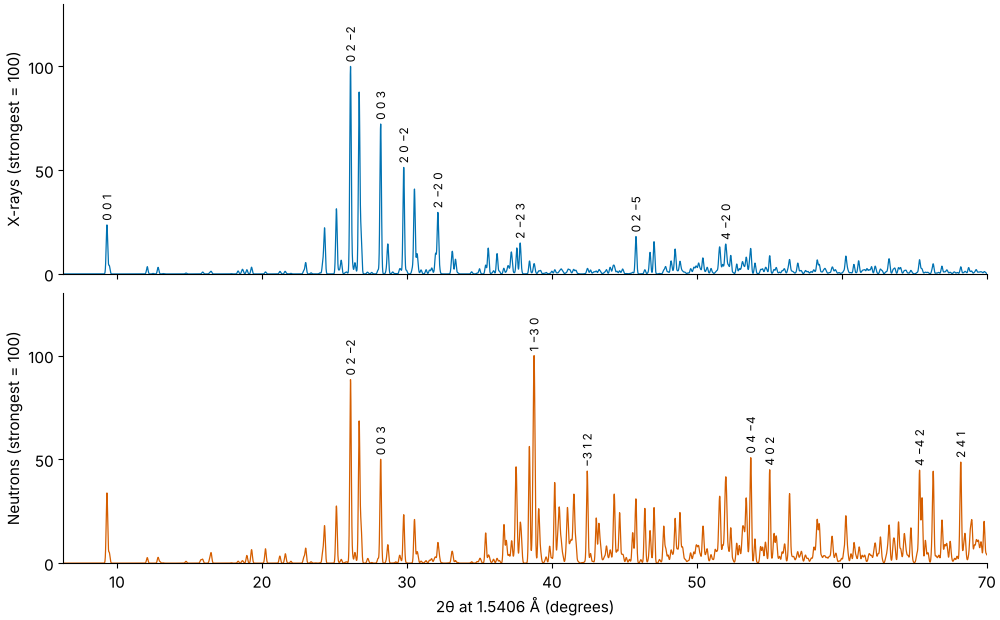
The calculated powder pattern of ordering F1-1 and ordering F1-2, added by their weights as separate crystallites, for X-rays (top) and neutrons (bottom). Lines are given a full width of 0.12°, and some strong peaks are labelled, in the conventional cell of ordering F1-1, by the reflection that adds the most at their top.

## Ordering F1-1

DFT's static cell, in P1, has a = 7.419, b = 7.441 and c = 10.093 Å, with α = 110.0°, β = 90.1° and γ = 100.1°. The thermal strain comes from the learned potential's phonons in twelve strained cells. To first order it is the elastic compliance times Σ E·γ/V, where E is a mode's energy with its zero-point part, γ its Grüneisen tensor and V the volume. At 300 K that gives 0.36%, 0.35% and 0.31% along a, b and c. The cell then has a = 7.446, b = 7.467 and c = 10.125 Å, with α = 110.1°, β = 90.2° and γ = 100.2°, which is 1.0% larger in volume. The fractional coordinates are left as DFT's.

### Thermal motion

An atom of mass m has U = Σ E·e·e*/(m·ω²), averaged over the mesh's wave vectors and summed over the branches, where E is a mode's energy with its zero-point part and e the atom's part of its eigenvector. These come from the learned potential's harmonic phonons, on a mesh of 8×8×6. A finite mesh misses a little of the longest waves' motion. At 300 K the distinct sites have the following, in Å², with B = 8π²U for the mean.

| Element and Wyckoff letter | x | y | z | Least U | Middle | Greatest | Mean U | B |
| --- | --- | --- | --- | --- | --- | --- | --- | --- |
| O a | 0.5139 | 0.9348 | 0.1898 | 0.0051 | 0.0102 | 0.0137 | 0.0097 | 0.76 |
| O a | 0.5537 | 0.6461 | 0.3801 | 0.0051 | 0.0085 | 0.0132 | 0.0089 | 0.71 |
| O a | 0.7251 | 0.0281 | 0.4436 | 0.0052 | 0.0088 | 0.0104 | 0.0081 | 0.64 |
| O a | 0.7052 | 0.6073 | 0.1519 | 0.0067 | 0.0099 | 0.0170 | 0.0112 | 0.89 |
| O a | 0.4164 | 0.2345 | 0.4245 | 0.0042 | 0.0051 | 0.0103 | 0.0065 | 0.51 |
| O a | 0.3188 | 0.4846 | 0.6570 | 0.0043 | 0.0069 | 0.0108 | 0.0073 | 0.58 |
| O a | 0.9944 | 0.0350 | 0.9476 | 0.0055 | 0.0115 | 0.0135 | 0.0102 | 0.80 |
| O a | 0.1401 | 0.1064 | 0.5859 | 0.0051 | 0.0067 | 0.0109 | 0.0076 | 0.60 |
| O a | 0.4201 | 0.5479 | 0.9188 | 0.0052 | 0.0095 | 0.0129 | 0.0092 | 0.73 |
| O a | 0.6895 | 0.2147 | 0.9867 | 0.0051 | 0.0102 | 0.0174 | 0.0109 | 0.86 |
| O a | 0.4442 | 0.9075 | 0.5907 | 0.0047 | 0.0061 | 0.0105 | 0.0071 | 0.56 |
| O a | 0.2464 | 0.8619 | 0.3502 | 0.0046 | 0.0070 | 0.0109 | 0.0075 | 0.59 |
| O a | 0.6123 | 0.3250 | 0.7078 | 0.0048 | 0.0052 | 0.0094 | 0.0065 | 0.51 |
| O a | 0.4995 | 0.8458 | 0.8315 | 0.0050 | 0.0087 | 0.0138 | 0.0092 | 0.72 |
| O a | 0.3807 | 0.2382 | 0.1477 | 0.0060 | 0.0111 | 0.0201 | 0.0124 | 0.98 |
| O a | 0.1045 | 0.1601 | 0.3260 | 0.0045 | 0.0058 | 0.0106 | 0.0069 | 0.55 |
| O a | 0.2105 | 0.5528 | 0.4317 | 0.0053 | 0.0090 | 0.0097 | 0.0080 | 0.63 |
| O a | 0.0185 | 0.4503 | 0.1384 | 0.0071 | 0.0131 | 0.0266 | 0.0156 | 1.23 |
| O a | 0.9218 | 0.7425 | 0.4345 | 0.0048 | 0.0104 | 0.0107 | 0.0086 | 0.68 |
| O a | 0.7917 | 0.9962 | 0.7001 | 0.0050 | 0.0051 | 0.0092 | 0.0064 | 0.51 |
| O a | 0.7829 | 0.6852 | 0.9017 | 0.0055 | 0.0106 | 0.0142 | 0.0101 | 0.80 |
| O a | 0.6733 | 0.6064 | 0.6089 | 0.0051 | 0.0055 | 0.0088 | 0.0065 | 0.51 |
| O a | 0.0172 | 0.3339 | 0.8409 | 0.0053 | 0.0109 | 0.0144 | 0.0102 | 0.81 |
| O a | 0.1596 | 0.8621 | 0.0994 | 0.0054 | 0.0089 | 0.0142 | 0.0095 | 0.75 |
| O a | 0.9578 | 0.3885 | 0.5668 | 0.0042 | 0.0091 | 0.0106 | 0.0079 | 0.63 |
| O a | 0.7534 | 0.3112 | 0.2979 | 0.0057 | 0.0096 | 0.0100 | 0.0084 | 0.66 |
| O a | 0.0991 | 0.8344 | 0.6774 | 0.0047 | 0.0059 | 0.0093 | 0.0066 | 0.52 |
| O a | 0.3138 | 0.1599 | 0.8476 | 0.0048 | 0.0093 | 0.0133 | 0.0092 | 0.72 |
| Sr a | 0.1142 | 0.6642 | 0.8444 | 0.0058 | 0.0064 | 0.0118 | 0.0080 | 0.63 |
| Sr a | 0.3499 | 0.5744 | 0.1650 | 0.0069 | 0.0075 | 0.0081 | 0.0075 | 0.59 |
| Sr a | 0.8436 | 0.9436 | 0.1616 | 0.0055 | 0.0076 | 0.0146 | 0.0092 | 0.73 |
| Mo a | 0.2085 | 0.8000 | 0.5034 | 0.0032 | 0.0041 | 0.0046 | 0.0040 | 0.32 |
| Mo a | 0.1699 | 0.3021 | 0.5178 | 0.0031 | 0.0038 | 0.0042 | 0.0037 | 0.29 |
| Mo a | 0.5725 | 0.6160 | 0.8040 | 0.0035 | 0.0047 | 0.0053 | 0.0045 | 0.35 |
| Mo a | 0.7858 | 0.4007 | 0.1502 | 0.0042 | 0.0059 | 0.0064 | 0.0055 | 0.44 |
| Mo a | 0.3264 | 0.0558 | 0.2193 | 0.0037 | 0.0050 | 0.0057 | 0.0048 | 0.38 |
| Mo a | 0.7160 | 0.8162 | 0.5010 | 0.0034 | 0.0045 | 0.0053 | 0.0044 | 0.35 |
| Mo a | 0.0666 | 0.1034 | 0.8066 | 0.0040 | 0.0047 | 0.0050 | 0.0046 | 0.36 |
| Sn a | 0.5631 | 0.1021 | 0.7865 | 0.0039 | 0.0044 | 0.0047 | 0.0043 | 0.34 |
| Sn a | 0.6803 | 0.3150 | 0.5041 | 0.0037 | 0.0039 | 0.0052 | 0.0043 | 0.34 |

| T (K) | Mean U of O | Mean U of Sr | Mean U of Mo | Mean U of Sn |
| --- | --- | --- | --- | --- |
| 0 | 0.0034 | 0.0017 | 0.0011 | 0.0010 |
| 100 | 0.0044 | 0.0031 | 0.0018 | 0.0017 |
| 200 | 0.0064 | 0.0056 | 0.0031 | 0.0030 |
| 300 | 0.0088 | 0.0082 | 0.0045 | 0.0043 |
| 400 | 0.0113 | 0.0109 | 0.0059 | 0.0057 |
| 600 | 0.0165 | 0.0163 | 0.0088 | 0.0084 |
| 900 | 0.0244 | 0.0243 | 0.0131 | 0.0126 |

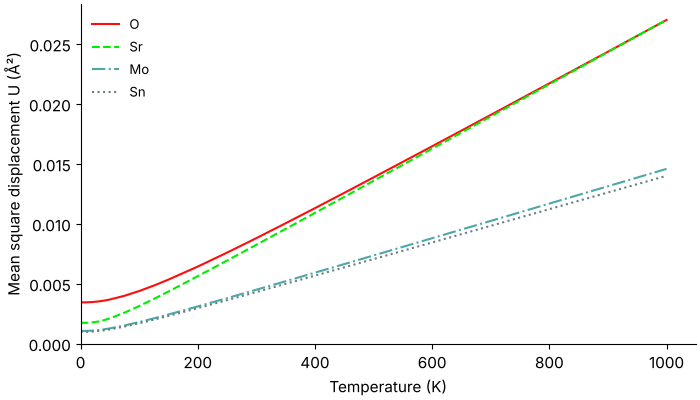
The harmonic mean square displacement along one direction in ordering F1-1, averaged over directions and over each element's atoms. What remains at 0 K is zero-point motion.

### The strongest X-ray line, worked through

For 0 2 −2, d = 3.4096 Å, so 2θ = 26.11° and sin θ/λ = 0.1466 per Å. Each element's sum is over its atoms in the calculated cell of 40, and holds their phases and thermal factors.

| Element | f (electrons) | Sum, real part | Imaginary part |
| --- | --- | --- | --- |
| O | 6.53 | −2.925 | −0.214 |
| Sr | 32.30 | −1.121 | −2.039 |
| Mo | 36.07 | −5.388 | −3.821 |
| Sn | 43.51 | −1.389 | −1.415 |

Adding f times each sum gives |F| = 408.9 electrons. The line's strength is |F|² times the number of equivalent reflections, 2, times the Lorentz and polarisation factor (1 + cos²2θ)/(sin²θ·cos θ) = 36.3. Neutrons have the same form without the factor 1 + cos²2θ.

### Lines

From 2θ = 3.1° to 70°, 344 distinct reflections reach 1% of the strongest for X-rays or for neutrons. These are the 150 strongest. Reflections that overlap are listed apart.

| h k l | d (Å) | 2θ (°) | Equivalents | X-ray F (electrons) | X-ray strength (strongest = 100) | Neutron F (fm) | Neutron strength (strongest = 100) |
| --- | --- | --- | --- | --- | --- | --- | --- |
| 0 0 1 | 9.4881 | 9.31 | 2 | 69.2 | 23.7 | 19.3 | 38.3 |
| 1 −1 1 | 5.3684 | 16.50 | 2 | 27.6 | 1.2 | 12.7 | 5.3 |
| 1 1 −1 | 4.6767 | 18.96 | 2 | 40.7 | 1.9 | 12.7 | 4.1 |
| 1 1 0 | 4.5989 | 19.28 | 2 | 52.8 | 3.1 | 16.4 | 6.6 |
| −1 1 1 | 4.3821 | 20.25 | 2 | 31.0 | 1.0 | 18.8 | 7.9 |
| 1 0 2 | 3.8599 | 23.02 | 2 | 83.6 | 5.4 | 21.6 | 8.1 |
| 0 2 −1 | 3.6748 | 24.20 | 2 | 84.9 | 5.1 | 19.6 | 6.0 |
| 2 0 0 | 3.6559 | 24.33 | 2 | 161.4 | 18.1 | 33.1 | 17.0 |
| 1 −2 1 | 3.5412 | 25.13 | 2 | 110.9 | 8.0 | 25.0 | 9.2 |
| 2 0 −1 | 3.4933 | 25.48 | 2 | 96.9 | 5.9 | 11.5 | 1.9 |
| 0 2 −2 | 3.4096 | 26.11 | 2 | 408.9 | 100.0 | 85.8 | 100.0 |
| 0 1 2 | 3.3929 | 26.24 | 2 | 83.9 | 4.2 | 17.2 | 4.0 |
| 1 −2 0 | 3.3709 | 26.42 | 2 | 96.3 | 5.4 | 20.9 | 5.8 |
| 2 0 1 | 3.3350 | 26.71 | 2 | 390.9 | 87.1 | 76.8 | 76.7 |
| 0 0 3 | 3.1627 | 28.19 | 2 | 377.7 | 72.5 | 69.5 | 56.8 |
| 2 0 −2 | 2.9976 | 29.78 | 2 | 307.1 | 42.7 | 43.9 | 20.4 |
| 0 2 1 | 2.9264 | 30.52 | 2 | 308.7 | 40.9 | 46.8 | 22.2 |
| 1 2 0 | 2.9110 | 30.69 | 2 | 133.2 | 7.5 | 20.1 | 4.0 |
| 2 −2 0 | 2.7830 | 32.14 | 2 | 275.2 | 29.1 | 34.0 | 10.6 |
| 2 1 1 | 2.7050 | 33.09 | 2 | 110.5 | 4.4 | 21.1 | 3.9 |
| 2 −2 2 | 2.6842 | 33.35 | 2 | 132.4 | 6.2 | 11.7 | 1.2 |
| 0 1 −4 | 2.5311 | 35.44 | 2 | 117.1 | 4.3 | 46.4 | 16.5 |
| −2 2 1 | 2.5190 | 35.61 | 2 | 201.5 | 12.5 | 21.9 | 3.6 |
| 2 0 −3 | 2.4780 | 36.22 | 2 | 179.1 | 9.5 | 15.2 | 1.7 |
| 3 −1 0 | 2.4477 | 36.69 | 2 | 71.9 | 1.5 | 31.9 | 7.3 |
| 1 −3 1 | 2.4475 | 36.69 | 2 | 36.8 | 0.4 | 28.6 | 5.9 |
| 3 0 0 | 2.4373 | 36.85 | 2 | 50.0 | 0.7 | 36.8 | 9.7 |
| 0 2 2 | 2.4151 | 37.20 | 2 | 109.1 | 3.3 | 27.8 | 5.4 |
| 1 1 −4 | 2.3950 | 37.52 | 2 | 52.0 | 0.7 | 79.4 | 43.5 |
| 2 2 −1 | 2.3911 | 37.59 | 2 | 210.4 | 12.1 | 46.0 | 14.6 |
| 0 2 −4 | 2.3796 | 37.77 | 2 | 38.8 | 0.4 | 25.7 | 4.5 |
| 2 −2 3 | 2.3772 | 37.81 | 2 | 230.9 | 14.4 | 47.8 | 15.6 |
| 0 0 4 | 2.3720 | 37.90 | 2 | 64.4 | 1.1 | 41.1 | 11.5 |
| −3 1 1 | 2.3393 | 38.45 | 2 | 105.9 | 2.9 | 97.9 | 63.3 |
| 2 1 2 | 2.3271 | 38.66 | 2 | 31.9 | 0.3 | 31.4 | 6.4 |
| 1 1 3 | 2.3233 | 38.73 | 2 | 46.0 | 0.5 | 84.8 | 46.8 |
| 1 −3 0 | 2.3194 | 38.79 | 2 | 121.1 | 3.7 | 115.4 | 86.6 |
| 1 0 −4 | 2.3034 | 39.07 | 2 | 36.7 | 0.3 | 37.6 | 9.1 |
| 2 2 0 | 2.2994 | 39.14 | 2 | 11.6 | 0.0 | 25.3 | 4.1 |
| 1 −3 3 | 2.2604 | 39.85 | 2 | 33.3 | 0.3 | 38.6 | 9.2 |
| −2 1 3 | 2.2307 | 40.40 | 2 | 14.1 | 0.0 | 39.2 | 9.3 |
| 3 −1 2 | 2.2254 | 40.50 | 2 | 58.3 | 0.8 | 64.3 | 24.8 |
| 3 −2 1 | 2.2175 | 40.65 | 2 | 94.1 | 2.0 | 40.0 | 9.5 |
| 1 3 −2 | 2.1965 | 41.06 | 2 | 12.3 | 0.0 | 59.4 | 20.7 |
| 3 −2 0 | 2.1946 | 41.10 | 2 | 71.4 | 1.1 | 29.3 | 5.0 |
| 1 3 −1 | 2.1928 | 41.13 | 2 | 29.5 | 0.2 | 27.0 | 4.3 |
| 1 2 2 | 2.1867 | 41.25 | 2 | 87.3 | 1.7 | 39.0 | 8.8 |
| 3 1 0 | 2.1722 | 41.54 | 2 | 64.0 | 0.9 | 68.4 | 26.9 |
| 2 2 −3 | 2.1663 | 41.66 | 2 | 89.2 | 1.7 | 43.6 | 10.9 |
| −3 1 2 | 2.1283 | 42.44 | 2 | 88.4 | 1.6 | 91.2 | 46.1 |
| 3 −2 2 | 2.1258 | 42.49 | 2 | 80.6 | 1.3 | 30.8 | 5.2 |
| 3 1 −2 | 2.1173 | 42.67 | 2 | 95.7 | 1.9 | 30.9 | 5.2 |
| −1 3 1 | 2.0987 | 43.07 | 2 | 49.8 | 0.5 | 56.2 | 17.0 |
| 1 3 −3 | 2.0907 | 43.24 | 2 | 79.2 | 1.3 | 59.4 | 18.9 |
| −3 2 1 | 2.0667 | 43.77 | 2 | 98.8 | 1.9 | 41.3 | 9.0 |
| 2 0 −4 | 2.0557 | 44.01 | 2 | 122.6 | 2.9 | 33.8 | 5.9 |
| 0 3 −4 | 2.0444 | 44.27 | 2 | 71.4 | 1.0 | 46.5 | 11.1 |
| 3 1 1 | 2.0426 | 44.31 | 2 | 108.5 | 2.2 | 71.3 | 26.1 |
| 0 1 4 | 2.0348 | 44.49 | 2 | 81.7 | 1.2 | 34.1 | 5.9 |
| 1 −3 4 | 2.0268 | 44.67 | 2 | 90.3 | 1.5 | 73.4 | 27.3 |
| 3 −1 3 | 1.9890 | 45.57 | 2 | 65.4 | 0.8 | 54.5 | 14.5 |
| 0 2 −5 | 1.9795 | 45.80 | 2 | 314.7 | 17.4 | 79.8 | 30.9 |
| 1 1 −5 | 1.9550 | 46.41 | 2 | 85.5 | 1.2 | 71.9 | 24.5 |
| 3 1 −3 | 1.9538 | 46.44 | 2 | 62.0 | 0.7 | 33.3 | 5.3 |
| 2 2 −4 | 1.9407 | 46.77 | 2 | 249.0 | 10.4 | 60.7 | 17.2 |
| 2 0 4 | 1.9300 | 47.05 | 2 | 301.9 | 15.0 | 79.5 | 29.3 |
| 1 1 4 | 1.9045 | 47.71 | 2 | 86.7 | 1.2 | 64.3 | 18.7 |
| 1 2 −5 | 1.8933 | 48.02 | 2 | 77.8 | 1.0 | 30.4 | 4.1 |
| −2 2 3 | 1.8857 | 48.22 | 2 | 167.1 | 4.4 | 21.2 | 2.0 |
| 2 2 2 | 1.8757 | 48.49 | 2 | 248.8 | 9.5 | 68.1 | 20.4 |
| 2 3 −1 | 1.8745 | 48.53 | 2 | 134.9 | 2.8 | 30.8 | 4.2 |
| 3 0 3 | 1.8691 | 48.68 | 2 | 84.6 | 1.1 | 33.3 | 4.9 |
| 3 2 −2 | 1.8652 | 48.78 | 2 | 82.1 | 1.0 | 31.8 | 4.4 |
| 1 2 3 | 1.8633 | 48.84 | 2 | 182.4 | 5.0 | 74.6 | 24.2 |
| 3 1 2 | 1.8580 | 48.99 | 2 | 69.6 | 0.7 | 36.0 | 5.6 |
| 4 −1 1 | 1.8296 | 49.80 | 2 | 122.6 | 2.2 | 35.0 | 5.1 |
| 4 0 −1 | 1.8184 | 50.13 | 2 | 184.6 | 4.9 | 44.3 | 8.1 |
| 0 4 −1 | 1.8089 | 50.41 | 2 | 219.4 | 6.8 | 59.4 | 14.6 |
| 1 0 5 | 1.8067 | 50.47 | 2 | 117.6 | 1.9 | 46.5 | 8.9 |
| 0 4 −3 | 1.7989 | 50.71 | 2 | 110.9 | 1.7 | 36.4 | 5.4 |
| 2 1 −5 | 1.7809 | 51.26 | 2 | 35.5 | 0.2 | 36.8 | 5.4 |
| 4 0 1 | 1.7723 | 51.52 | 2 | 190.1 | 4.9 | 61.2 | 14.9 |
| 2 −4 2 | 1.7706 | 51.58 | 2 | 233.6 | 7.3 | 65.4 | 17.0 |
| 4 −2 1 | 1.7642 | 51.78 | 2 | 178.4 | 4.2 | 47.8 | 9.0 |
| 3 1 −4 | 1.7594 | 51.93 | 2 | 74.0 | 0.7 | 35.5 | 4.9 |
| 4 −2 0 | 1.7580 | 51.97 | 2 | 273.0 | 9.8 | 84.6 | 28.0 |
| 2 −4 1 | 1.7558 | 52.05 | 2 | 224.1 | 6.6 | 82.0 | 26.3 |
| 4 0 −2 | 1.7466 | 52.34 | 2 | 246.5 | 7.9 | 65.2 | 16.5 |
| 2 0 −5 | 1.7339 | 52.75 | 2 | 192.6 | 4.7 | 52.0 | 10.3 |
| 0 4 0 | 1.7221 | 53.14 | 2 | 190.0 | 4.5 | 55.1 | 11.5 |
| 1 3 −5 | 1.7189 | 53.25 | 2 | 93.8 | 1.1 | 46.3 | 8.1 |
| 2 2 −5 | 1.7146 | 53.39 | 2 | 217.0 | 5.8 | 83.9 | 26.4 |
| 1 −4 4 | 1.7131 | 53.44 | 2 | 59.1 | 0.4 | 39.7 | 5.9 |
| 1 4 −2 | 1.7126 | 53.46 | 2 | 131.8 | 2.1 | 35.2 | 4.6 |
| 4 1 −1 | 1.7079 | 53.62 | 2 | 118.4 | 1.7 | 38.6 | 5.5 |
| 0 4 −4 | 1.7048 | 53.72 | 2 | 294.0 | 10.5 | 121.4 | 54.7 |
| 2 1 4 | 1.6969 | 53.99 | 2 | 85.2 | 0.9 | 33.8 | 4.2 |
| 0 2 4 | 1.6965 | 54.01 | 2 | 179.2 | 3.9 | 49.6 | 9.0 |
| −3 2 3 | 1.6813 | 54.54 | 2 | 126.2 | 1.9 | 46.9 | 8.0 |
| 0 2 −6 | 1.6759 | 54.73 | 2 | 134.5 | 2.1 | 50.9 | 9.3 |
| 4 0 2 | 1.6675 | 55.03 | 2 | 271.7 | 8.5 | 118.4 | 50.1 |
| 2 2 3 | 1.6549 | 55.48 | 2 | 145.4 | 2.4 | 57.7 | 11.7 |
| 3 0 4 | 1.6441 | 55.88 | 2 | 116.8 | 1.5 | 40.7 | 5.8 |
| 2 0 5 | 1.6386 | 56.08 | 2 | 97.8 | 1.1 | 45.2 | 7.1 |
| −1 3 3 | 1.6308 | 56.37 | 2 | 88.9 | 0.9 | 48.4 | 8.0 |
| −2 2 4 | 1.6300 | 56.40 | 2 | 227.0 | 5.6 | 92.8 | 29.6 |
| 3 2 2 | 1.5876 | 58.05 | 2 | 119.5 | 1.5 | 35.7 | 4.2 |
| 0 3 −6 | 1.5864 | 58.10 | 2 | 83.4 | 0.7 | 40.3 | 5.3 |
| 4 −3 0 | 1.5832 | 58.23 | 2 | 53.7 | 0.3 | 40.1 | 5.2 |
| 0 0 6 | 1.5813 | 58.30 | 2 | 215.4 | 4.7 | 59.8 | 11.6 |
| 1 −4 5 | 1.5812 | 58.31 | 2 | 131.4 | 1.7 | 54.4 | 9.7 |
| 0 4 −5 | 1.5785 | 58.42 | 2 | 126.2 | 1.6 | 48.6 | 7.7 |
| −2 4 1 | 1.5775 | 58.46 | 2 | 171.8 | 3.0 | 66.2 | 14.2 |
| 2 −2 6 | 1.5344 | 60.27 | 2 | 272.4 | 7.0 | 84.5 | 22.1 |
| 2 3 2 | 1.5322 | 60.36 | 2 | 111.5 | 1.2 | 38.6 | 4.6 |
| 4 2 −2 | 1.5261 | 60.63 | 2 | 65.1 | 0.4 | 39.0 | 4.7 |
| 4 1 2 | 1.5213 | 60.84 | 2 | 143.0 | 1.9 | 47.0 | 6.8 |
| 2 −4 5 | 1.5144 | 61.15 | 2 | 231.3 | 4.9 | 37.9 | 4.3 |
| 2 2 −6 | 1.5127 | 61.22 | 2 | 102.1 | 0.9 | 45.6 | 6.3 |
| 1 −5 2 | 1.4912 | 62.20 | 2 | 37.1 | 0.1 | 40.6 | 4.9 |
| 2 0 −6 | 1.4893 | 62.29 | 2 | 178.8 | 2.8 | 44.2 | 5.8 |
| 4 2 −3 | 1.4815 | 62.66 | 2 | 159.4 | 2.2 | 64.8 | 12.3 |
| 2 1 5 | 1.4714 | 63.14 | 2 | 67.0 | 0.4 | 38.8 | 4.4 |
| −4 2 3 | 1.4685 | 63.28 | 2 | 233.7 | 4.6 | 70.9 | 14.5 |
| 0 4 2 | 1.4632 | 63.53 | 2 | 129.0 | 1.4 | 40.4 | 4.7 |
| 0 2 5 | 1.4605 | 63.66 | 2 | 164.2 | 2.2 | 43.9 | 5.5 |
| 2 4 0 | 1.4555 | 63.91 | 2 | 179.4 | 2.7 | 86.8 | 21.4 |
| −2 4 2 | 1.4526 | 64.05 | 2 | 183.1 | 2.8 | 44.4 | 5.6 |
| −1 3 4 | 1.4377 | 64.79 | 2 | 42.3 | 0.1 | 41.1 | 4.7 |
| 0 1 −7 | 1.4277 | 65.31 | 2 | 95.8 | 0.7 | 41.8 | 4.8 |
| 4 −4 2 | 1.4266 | 65.36 | 2 | 246.7 | 4.8 | 123.9 | 42.3 |
| −2 2 5 | 1.4232 | 65.54 | 2 | 141.0 | 1.6 | 107.2 | 31.5 |
| 1 −2 7 | 1.4189 | 65.76 | 2 | 61.8 | 0.3 | 59.2 | 9.6 |
| 4 2 −4 | 1.4085 | 66.31 | 2 | 242.6 | 4.5 | 133.2 | 47.9 |
| 4 −4 3 | 1.3973 | 66.91 | 2 | 173.4 | 2.3 | 79.8 | 17.0 |
| 4 −4 0 | 1.3915 | 67.23 | 2 | 117.0 | 1.0 | 39.9 | 4.2 |
| 1 −3 7 | 1.3869 | 67.48 | 2 | 50.3 | 0.2 | 49.5 | 6.5 |
| 1 −5 5 | 1.3752 | 68.13 | 2 | 22.7 | 0.0 | 40.3 | 4.2 |
| 5 1 −2 | 1.3744 | 68.18 | 2 | 79.5 | 0.5 | 58.1 | 8.8 |
| 2 4 1 | 1.3738 | 68.21 | 2 | 202.6 | 3.0 | 133.3 | 46.1 |
| 3 −5 2 | 1.3706 | 68.39 | 2 | 19.5 | 0.0 | 40.6 | 4.3 |
| 5 −3 1 | 1.3687 | 68.50 | 2 | 52.7 | 0.2 | 60.0 | 9.3 |
| 3 −1 6 | 1.3626 | 68.85 | 2 | 41.0 | 0.1 | 46.0 | 5.4 |
| 1 5 −1 | 1.3623 | 68.87 | 2 | 40.9 | 0.1 | 43.4 | 4.8 |
| 3 −5 3 | 1.3603 | 68.98 | 2 | 67.0 | 0.3 | 74.2 | 14.1 |
| 5 −3 2 | 1.3545 | 69.32 | 2 | 18.9 | 0.0 | 41.6 | 4.4 |
| 3 3 2 | 1.3533 | 69.39 | 2 | 54.2 | 0.2 | 40.9 | 4.2 |
| 4 2 2 | 1.3525 | 69.44 | 2 | 95.1 | 0.6 | 54.4 | 7.5 |
| 5 −1 3 | 1.3497 | 69.60 | 2 | 16.9 | 0.0 | 49.1 | 6.1 |
| 2 −2 7 | 1.3462 | 69.81 | 2 | 103.7 | 0.7 | 90.6 | 20.7 |

## Ordering F1-2

DFT's static cell, in P1, has a = 7.394, b = 7.473 and c = 9.833 Å, with α = 71.5°, β = 83.0° and γ = 81.8°. The thermal strain comes from the learned potential's phonons in twelve strained cells. To first order it is the elastic compliance times Σ E·γ/V, where E is a mode's energy with its zero-point part, γ its Grüneisen tensor and V the volume. At 300 K that gives 0.32%, 0.46% and 0.32% along a, b and c. The cell then has a = 7.418, b = 7.507 and c = 9.864 Å, with α = 71.6°, β = 83.2° and γ = 81.8°, which is 1.1% larger in volume. The fractional coordinates are left as DFT's.

### Thermal motion

An atom of mass m has U = Σ E·e·e*/(m·ω²), averaged over the mesh's wave vectors and summed over the branches, where E is a mode's energy with its zero-point part and e the atom's part of its eigenvector. These come from the learned potential's harmonic phonons, on a mesh of 8×8×6. A finite mesh misses a little of the longest waves' motion. At 300 K the distinct sites have the following, in Å², with B = 8π²U for the mean.

| Element and Wyckoff letter | x | y | z | Least U | Middle | Greatest | Mean U | B |
| --- | --- | --- | --- | --- | --- | --- | --- | --- |
| O a | 0.5291 | 0.2779 | 0.8133 | 0.0062 | 0.0113 | 0.0169 | 0.0115 | 0.91 |
| O a | 0.5939 | 0.7073 | 0.6979 | 0.0050 | 0.0056 | 0.0103 | 0.0070 | 0.55 |
| O a | 0.7251 | 0.4125 | 0.5414 | 0.0050 | 0.0093 | 0.0097 | 0.0080 | 0.63 |
| O a | 0.8529 | 0.4560 | 0.8598 | 0.0074 | 0.0151 | 0.0198 | 0.0141 | 1.11 |
| O a | 0.4227 | 0.2245 | 0.5636 | 0.0045 | 0.0055 | 0.0110 | 0.0070 | 0.56 |
| O a | 0.3152 | 0.1720 | 0.3378 | 0.0045 | 0.0061 | 0.0123 | 0.0076 | 0.60 |
| O a | 0.0152 | 0.8968 | 0.0569 | 0.0054 | 0.0100 | 0.0134 | 0.0096 | 0.76 |
| O a | 0.1341 | 0.4814 | 0.4104 | 0.0052 | 0.0074 | 0.0115 | 0.0080 | 0.63 |
| O a | 0.4279 | 0.3460 | 0.0739 | 0.0055 | 0.0090 | 0.0186 | 0.0110 | 0.87 |
| O a | 0.6525 | 0.7086 | 0.9898 | 0.0052 | 0.0102 | 0.0209 | 0.0121 | 0.96 |
| O a | 0.4493 | 0.6875 | 0.4154 | 0.0044 | 0.0053 | 0.0091 | 0.0063 | 0.50 |
| O a | 0.2568 | 0.5129 | 0.6603 | 0.0047 | 0.0077 | 0.0095 | 0.0073 | 0.58 |
| O a | 0.6126 | 0.3725 | 0.2951 | 0.0046 | 0.0054 | 0.0087 | 0.0063 | 0.49 |
| O a | 0.5060 | 0.9640 | 0.1633 | 0.0049 | 0.0090 | 0.0163 | 0.0101 | 0.80 |
| O a | 0.3605 | 0.9582 | 0.8448 | 0.0071 | 0.0154 | 0.0227 | 0.0151 | 1.19 |
| O a | 0.1047 | 0.1973 | 0.6680 | 0.0046 | 0.0064 | 0.0105 | 0.0072 | 0.57 |
| O a | 0.2236 | 0.8998 | 0.5736 | 0.0053 | 0.0095 | 0.0111 | 0.0086 | 0.68 |
| O a | 0.9813 | 0.7928 | 0.8220 | 0.0058 | 0.0092 | 0.0115 | 0.0088 | 0.70 |
| O a | 0.9284 | 0.7047 | 0.5795 | 0.0043 | 0.0070 | 0.0111 | 0.0075 | 0.59 |
| O a | 0.7998 | 0.6976 | 0.2914 | 0.0043 | 0.0053 | 0.0104 | 0.0067 | 0.53 |
| O a | 0.7837 | 0.1866 | 0.1070 | 0.0053 | 0.0107 | 0.0175 | 0.0111 | 0.88 |
| O a | 0.6552 | 0.0162 | 0.4033 | 0.0046 | 0.0050 | 0.0087 | 0.0061 | 0.48 |
| O a | 0.0197 | 0.5055 | 0.1310 | 0.0051 | 0.0111 | 0.0150 | 0.0104 | 0.82 |
| O a | 0.1675 | 0.2667 | 0.9109 | 0.0053 | 0.0103 | 0.0236 | 0.0131 | 1.03 |
| O a | 0.9541 | 0.1825 | 0.4184 | 0.0045 | 0.0073 | 0.0108 | 0.0075 | 0.60 |
| O a | 0.7363 | 0.0278 | 0.6616 | 0.0056 | 0.0081 | 0.0113 | 0.0083 | 0.66 |
| O a | 0.1111 | 0.8310 | 0.3279 | 0.0045 | 0.0055 | 0.0098 | 0.0066 | 0.52 |
| O a | 0.3138 | 0.6608 | 0.1494 | 0.0043 | 0.0081 | 0.0129 | 0.0084 | 0.67 |
| Sr a | 0.1026 | 0.1587 | 0.1642 | 0.0048 | 0.0060 | 0.0117 | 0.0075 | 0.59 |
| Sr a | 0.3037 | 0.6287 | 0.8736 | 0.0084 | 0.0091 | 0.0095 | 0.0090 | 0.71 |
| Sr a | 0.8499 | 0.1311 | 0.8571 | 0.0059 | 0.0075 | 0.0098 | 0.0077 | 0.61 |
| Mo a | 0.1808 | 0.7143 | 0.5165 | 0.0033 | 0.0042 | 0.0045 | 0.0040 | 0.32 |
| Mo a | 0.1570 | 0.2278 | 0.4764 | 0.0033 | 0.0040 | 0.0045 | 0.0039 | 0.31 |
| Mo a | 0.5648 | 0.1761 | 0.1945 | 0.0034 | 0.0049 | 0.0053 | 0.0045 | 0.36 |
| Mo a | 0.7814 | 0.6905 | 0.8215 | 0.0040 | 0.0053 | 0.0070 | 0.0055 | 0.43 |
| Mo a | 0.3291 | 0.2028 | 0.7825 | 0.0039 | 0.0055 | 0.0068 | 0.0054 | 0.43 |
| Mo a | 0.6692 | 0.2073 | 0.5066 | 0.0033 | 0.0039 | 0.0050 | 0.0041 | 0.32 |
| Mo a | 0.0636 | 0.6878 | 0.1938 | 0.0036 | 0.0042 | 0.0051 | 0.0043 | 0.34 |
| Sn a | 0.5609 | 0.6671 | 0.2118 | 0.0036 | 0.0045 | 0.0050 | 0.0044 | 0.35 |
| Sn a | 0.6868 | 0.7187 | 0.4917 | 0.0035 | 0.0043 | 0.0051 | 0.0043 | 0.34 |

| T (K) | Mean U of O | Mean U of Sr | Mean U of Mo | Mean U of Sn |
| --- | --- | --- | --- | --- |
| 0 | 0.0034 | 0.0017 | 0.0011 | 0.0010 |
| 100 | 0.0044 | 0.0031 | 0.0018 | 0.0017 |
| 200 | 0.0065 | 0.0055 | 0.0031 | 0.0030 |
| 300 | 0.0090 | 0.0081 | 0.0045 | 0.0043 |
| 400 | 0.0115 | 0.0107 | 0.0060 | 0.0057 |
| 600 | 0.0168 | 0.0159 | 0.0089 | 0.0085 |
| 900 | 0.0249 | 0.0238 | 0.0132 | 0.0127 |

### The strongest X-ray line, worked through

For 0 2 0, d = 3.5386 Å, so 2θ = 25.15° and sin θ/λ = 0.1413 per Å. Each element's sum is over its atoms in the calculated cell of 40, and holds their phases and thermal factors.

| Element | f (electrons) | Sum, real part | Imaginary part |
| --- | --- | --- | --- |
| O | 6.62 | −3.178 | −0.623 |
| Sr | 32.54 | −0.528 | 2.870 |
| Mo | 36.37 | −5.547 | 3.931 |
| Sn | 43.84 | −1.417 | 1.237 |

Adding f times each sum gives |F| = 416.3 electrons. The line's strength is |F|² times the number of equivalent reflections, 2, times the Lorentz and polarisation factor (1 + cos²2θ)/(sin²θ·cos θ) = 39.3. Neutrons have the same form without the factor 1 + cos²2θ.

### Lines

From 2θ = 3.1° to 70°, 279 distinct reflections reach 1% of the strongest for X-rays or for neutrons. These are the 150 strongest. Reflections that overlap are listed apart.

| h k l | d (Å) | 2θ (°) | Equivalents | X-ray F (electrons) | X-ray strength (strongest = 100) | Neutron F (fm) | Neutron strength (strongest = 100) |
| --- | --- | --- | --- | --- | --- | --- | --- |
| 0 0 1 | 9.3275 | 9.47 | 2 | 62.5 | 16.6 | 16.4 | 23.3 |
| 1 1 0 | 5.3973 | 16.41 | 2 | 36.2 | 1.8 | 14.1 | 5.8 |
| 1 −1 0 | 4.8257 | 18.37 | 2 | 53.4 | 3.2 | 10.5 | 2.6 |
| −1 1 1 | 4.5877 | 19.33 | 2 | 22.4 | 0.5 | 13.1 | 3.6 |
| 1 1 2 | 4.1805 | 21.24 | 2 | 63.7 | 3.3 | 28.9 | 14.7 |
| 1 −1 1 | 4.0371 | 22.00 | 2 | 39.8 | 1.2 | 15.9 | 4.2 |
| 1 0 −2 | 3.7996 | 23.39 | 2 | 57.7 | 2.2 | 14.6 | 3.1 |
| 2 0 0 | 3.6594 | 24.30 | 2 | 169.9 | 17.9 | 31.7 | 13.7 |
| 0 2 0 | 3.5386 | 25.15 | 2 | 416.3 | 100.0 | 85.0 | 91.6 |
| 2 0 1 | 3.5018 | 25.41 | 2 | 102.4 | 5.9 | 10.8 | 1.5 |
| 0 2 2 | 3.3537 | 26.56 | 2 | 78.2 | 3.1 | 12.2 | 1.7 |
| 2 0 −1 | 3.3188 | 26.84 | 2 | 398.5 | 79.8 | 85.3 | 81.5 |
| 0 1 3 | 3.2323 | 27.57 | 2 | 80.0 | 3.0 | 11.9 | 1.5 |
| 1 −1 2 | 3.1195 | 28.59 | 2 | 108.0 | 5.1 | 22.2 | 4.9 |
| 0 0 3 | 3.1092 | 28.69 | 2 | 363.2 | 57.6 | 63.6 | 39.9 |
| 0 2 −1 | 3.0176 | 29.58 | 2 | 119.8 | 5.9 | 20.5 | 3.9 |
| 2 0 2 | 2.9960 | 29.80 | 2 | 305.8 | 37.6 | 50.1 | 23.0 |
| −1 1 3 | 2.8214 | 31.69 | 2 | 75.3 | 2.0 | 23.5 | 4.5 |
| 2 2 1 | 2.8203 | 31.70 | 2 | 113.1 | 4.5 | 19.6 | 3.1 |
| 0 2 3 | 2.7960 | 31.98 | 2 | 340.1 | 40.0 | 37.8 | 11.5 |
| 2 2 2 | 2.7006 | 33.15 | 2 | 293.4 | 27.5 | 33.6 | 8.5 |
| 2 2 0 | 2.6987 | 33.17 | 2 | 159.7 | 8.2 | 35.3 | 9.3 |
| 0 1 −3 | 2.5725 | 34.85 | 2 | 75.1 | 1.6 | 22.9 | 3.6 |
| 0 2 −2 | 2.4787 | 36.21 | 2 | 72.7 | 1.4 | 23.5 | 3.5 |
| 2 0 3 | 2.4674 | 36.38 | 2 | 144.9 | 5.5 | 29.9 | 5.7 |
| 1 −1 3 | 2.4460 | 36.71 | 2 | 55.7 | 0.8 | 69.4 | 30.0 |
| −2 2 1 | 2.4295 | 36.97 | 2 | 231.7 | 13.5 | 30.9 | 5.9 |
| 3 1 1 | 2.4225 | 37.08 | 2 | 41.3 | 0.4 | 25.3 | 3.9 |
| 2 2 3 | 2.4147 | 37.21 | 2 | 195.7 | 9.5 | 22.7 | 3.1 |
| 2 −2 0 | 2.4129 | 37.23 | 2 | 116.9 | 3.4 | 13.8 | 1.2 |
| 2 2 −1 | 2.4120 | 37.25 | 2 | 212.6 | 11.2 | 62.3 | 23.6 |
| 1 1 4 | 2.4108 | 37.27 | 2 | 29.5 | 0.2 | 30.7 | 5.7 |
| 1 2 −2 | 2.3740 | 37.87 | 2 | 31.1 | 0.2 | 23.6 | 3.3 |
| 0 0 4 | 2.3319 | 38.58 | 2 | 69.2 | 1.1 | 35.7 | 7.3 |
| 3 1 2 | 2.3020 | 39.10 | 2 | 133.7 | 4.0 | 110.7 | 68.2 |
| 0 2 4 | 2.2947 | 39.23 | 2 | 67.8 | 1.0 | 24.9 | 3.4 |
| −2 2 2 | 2.2938 | 39.24 | 2 | 104.2 | 2.4 | 35.5 | 7.0 |
| −2 1 3 | 2.2770 | 39.55 | 2 | 38.1 | 0.3 | 26.7 | 3.9 |
| 2 −2 1 | 2.2525 | 40.00 | 2 | 155.0 | 5.1 | 44.2 | 10.4 |
| 1 3 3 | 2.2424 | 40.18 | 2 | 117.1 | 2.9 | 137.4 | 100.0 |
| −1 1 4 | 2.2408 | 40.21 | 2 | 166.1 | 5.8 | 128.6 | 87.5 |
| 3 −1 0 | 2.2310 | 40.40 | 2 | 39.5 | 0.3 | 29.9 | 4.7 |
| 3 1 −1 | 2.2210 | 40.59 | 2 | 53.2 | 0.6 | 47.5 | 11.7 |
| −3 1 1 | 2.1817 | 41.35 | 2 | 65.0 | 0.8 | 90.0 | 40.8 |
| 1 −3 0 | 2.1756 | 41.47 | 2 | 166.4 | 5.4 | 112.8 | 63.7 |
| 1 0 −4 | 2.1728 | 41.53 | 2 | 98.7 | 1.9 | 41.9 | 8.8 |
| 2 −1 3 | 2.1294 | 42.41 | 2 | 47.8 | 0.4 | 32.6 | 5.1 |
| −1 2 4 | 2.1015 | 43.01 | 2 | 66.2 | 0.8 | 24.8 | 2.9 |
| 1 3 −1 | 2.0992 | 43.06 | 2 | 134.3 | 3.2 | 79.0 | 29.2 |
| 2 2 4 | 2.0903 | 43.25 | 2 | 107.1 | 2.0 | 31.1 | 4.5 |
| 2 2 −2 | 2.0876 | 43.31 | 2 | 113.2 | 2.3 | 41.9 | 8.1 |
| 3 1 3 | 2.0851 | 43.36 | 2 | 96.9 | 1.7 | 68.3 | 21.6 |
| 0 2 −3 | 2.0468 | 44.21 | 2 | 254.6 | 11.0 | 48.9 | 10.7 |
| 2 0 4 | 2.0408 | 44.35 | 2 | 135.2 | 3.1 | 56.6 | 14.3 |
| −3 1 2 | 2.0316 | 44.56 | 2 | 45.4 | 0.3 | 46.9 | 9.7 |
| 2 −2 2 | 2.0186 | 44.87 | 2 | 208.9 | 7.1 | 41.6 | 7.5 |
| 1 −3 1 | 2.0074 | 45.13 | 2 | 69.8 | 0.8 | 50.0 | 10.8 |
| 3 1 −2 | 1.9867 | 45.63 | 2 | 17.5 | 0.0 | 54.4 | 12.5 |
| 1 −1 4 | 1.9821 | 45.74 | 2 | 85.9 | 1.2 | 77.4 | 25.2 |
| 0 1 5 | 1.9568 | 46.36 | 2 | 58.6 | 0.5 | 26.8 | 3.0 |
| 1 1 −4 | 1.9448 | 46.67 | 2 | 95.6 | 1.4 | 34.0 | 4.7 |
| 0 2 5 | 1.9073 | 47.64 | 2 | 58.4 | 0.5 | 28.6 | 3.2 |
| 2 0 −4 | 1.8998 | 47.84 | 2 | 297.2 | 12.5 | 82.2 | 26.4 |
| 0 4 2 | 1.8519 | 49.16 | 2 | 139.9 | 2.6 | 33.0 | 4.1 |
| 3 0 −3 | 1.8498 | 49.22 | 2 | 93.9 | 1.2 | 40.2 | 6.0 |
| −1 1 5 | 1.8390 | 49.53 | 2 | 54.1 | 0.4 | 36.7 | 5.0 |
| −2 2 4 | 1.8248 | 49.94 | 2 | 307.9 | 12.2 | 87.6 | 27.9 |
| 4 0 1 | 1.8229 | 50.00 | 2 | 186.3 | 4.4 | 58.5 | 12.4 |
| 4 1 0 | 1.8214 | 50.04 | 2 | 118.0 | 1.8 | 33.0 | 3.9 |
| 2 −1 4 | 1.8089 | 50.41 | 2 | 31.6 | 0.1 | 31.9 | 3.6 |
| 1 −3 2 | 1.8018 | 50.62 | 2 | 166.2 | 3.4 | 60.1 | 12.8 |
| 2 2 5 | 1.7983 | 50.73 | 2 | 194.5 | 4.7 | 34.7 | 4.3 |
| 0 4 3 | 1.7900 | 50.98 | 2 | 288.0 | 10.2 | 70.2 | 17.3 |
| −1 2 5 | 1.7853 | 51.12 | 2 | 75.7 | 0.7 | 32.4 | 3.7 |
| 2 −2 3 | 1.7769 | 51.38 | 2 | 218.8 | 5.8 | 78.7 | 21.5 |
| 1 0 −5 | 1.7745 | 51.45 | 2 | 83.9 | 0.8 | 30.3 | 3.2 |
| 4 0 −1 | 1.7693 | 51.62 | 2 | 225.8 | 6.1 | 74.1 | 18.9 |
| 0 4 0 | 1.7693 | 51.62 | 2 | 291.4 | 10.1 | 111.6 | 42.9 |
| 2 4 2 | 1.7608 | 51.89 | 2 | 271.0 | 8.6 | 88.0 | 26.4 |
| 2 1 −4 | 1.7532 | 52.13 | 2 | 91.0 | 1.0 | 29.0 | 2.8 |
| 4 0 2 | 1.7509 | 52.20 | 2 | 243.9 | 6.9 | 57.4 | 11.1 |
| 4 2 1 | 1.7463 | 52.35 | 2 | 187.4 | 4.0 | 52.4 | 9.2 |
| 2 4 1 | 1.7418 | 52.49 | 2 | 148.8 | 2.5 | 31.1 | 3.2 |
| 4 2 2 | 1.7286 | 52.93 | 2 | 297.6 | 10.0 | 107.4 | 38.1 |
| 0 2 −4 | 1.7210 | 53.18 | 2 | 201.9 | 4.5 | 89.0 | 25.9 |
| 2 4 3 | 1.7189 | 53.25 | 2 | 202.1 | 4.5 | 71.3 | 16.6 |
| 2 0 5 | 1.7177 | 53.29 | 2 | 179.0 | 3.6 | 64.0 | 13.4 |
| 0 4 4 | 1.6768 | 54.69 | 2 | 107.3 | 1.2 | 35.6 | 4.0 |
| 2 4 0 | 1.6674 | 55.03 | 2 | 107.8 | 1.2 | 35.3 | 3.9 |
| 4 0 −2 | 1.6594 | 55.32 | 2 | 264.6 | 7.1 | 125.4 | 48.3 |
| 4 2 3 | 1.6565 | 55.42 | 2 | 82.8 | 0.7 | 43.8 | 5.9 |
| 1 −1 5 | 1.6555 | 55.46 | 2 | 144.3 | 2.1 | 42.6 | 5.5 |
| 0 4 −1 | 1.6487 | 55.71 | 2 | 181.6 | 3.3 | 66.6 | 13.5 |
| −2 3 4 | 1.6400 | 56.03 | 2 | 111.2 | 1.2 | 36.2 | 4.0 |
| −3 1 4 | 1.6317 | 56.34 | 2 | 93.0 | 0.8 | 45.5 | 6.2 |
| 1 3 −3 | 1.6246 | 56.61 | 2 | 127.9 | 1.6 | 33.6 | 3.4 |
| 1 1 −5 | 1.6235 | 56.65 | 2 | 44.8 | 0.2 | 31.7 | 3.0 |
| 3 1 5 | 1.6188 | 56.83 | 2 | 127.7 | 1.6 | 44.4 | 5.8 |
| 0 2 6 | 1.6161 | 56.93 | 2 | 221.1 | 4.7 | 46.0 | 6.2 |
| 4 2 −1 | 1.6152 | 56.97 | 2 | 195.3 | 3.6 | 44.0 | 5.7 |
| 2 0 −5 | 1.6114 | 57.11 | 2 | 77.3 | 0.6 | 31.5 | 2.9 |
| −2 2 5 | 1.6015 | 57.50 | 2 | 46.8 | 0.2 | 31.5 | 2.9 |
| −2 4 1 | 1.5660 | 58.93 | 2 | 186.8 | 3.1 | 24.1 | 1.6 |
| −2 4 2 | 1.5619 | 59.10 | 2 | 147.2 | 1.9 | 63.2 | 11.1 |
| 2 −2 4 | 1.5598 | 59.19 | 2 | 136.5 | 1.6 | 58.3 | 9.4 |
| 2 2 6 | 1.5568 | 59.31 | 2 | 243.0 | 5.1 | 123.7 | 42.2 |
| 2 4 −1 | 1.5566 | 59.32 | 2 | 200.5 | 3.5 | 24.2 | 1.6 |
| 4 −2 0 | 1.5560 | 59.35 | 2 | 158.3 | 2.2 | 58.5 | 9.4 |
| 2 2 −4 | 1.5550 | 59.39 | 2 | 221.1 | 4.2 | 64.2 | 11.4 |
| 0 0 6 | 1.5546 | 59.41 | 2 | 193.8 | 3.3 | 54.9 | 8.3 |
| 2 1 6 | 1.5492 | 59.64 | 2 | 96.0 | 0.8 | 43.5 | 5.2 |
| 3 3 5 | 1.5373 | 60.14 | 2 | 105.9 | 0.9 | 46.6 | 5.9 |
| 4 −2 1 | 1.5184 | 60.97 | 2 | 123.9 | 1.3 | 48.6 | 6.3 |
| 2 4 5 | 1.5088 | 61.40 | 2 | 194.4 | 3.0 | 66.8 | 11.7 |
| −4 1 3 | 1.5086 | 61.41 | 2 | 130.2 | 1.4 | 32.7 | 2.8 |
| 1 5 2 | 1.4985 | 61.87 | 2 | 73.6 | 0.4 | 37.9 | 3.7 |
| 1 5 3 | 1.4836 | 62.56 | 2 | 31.0 | 0.1 | 45.0 | 5.2 |
| 4 1 −3 | 1.4739 | 63.02 | 2 | 128.2 | 1.2 | 40.3 | 4.1 |
| 2 0 6 | 1.4733 | 63.05 | 2 | 183.6 | 2.6 | 50.8 | 6.5 |
| 5 1 2 | 1.4593 | 63.72 | 2 | 65.2 | 0.3 | 38.8 | 3.7 |
| −1 3 6 | 1.4544 | 63.96 | 2 | 72.7 | 0.4 | 34.4 | 2.9 |
| −3 1 5 | 1.4483 | 64.26 | 2 | 62.1 | 0.3 | 48.9 | 5.9 |
| 4 −2 2 | 1.4473 | 64.32 | 2 | 245.4 | 4.4 | 140.8 | 48.5 |
| −2 4 4 | 1.4385 | 64.75 | 2 | 290.8 | 6.1 | 156.3 | 59.2 |
| 3 2 6 | 1.4382 | 64.77 | 2 | 55.8 | 0.2 | 33.6 | 2.7 |
| 2 4 −2 | 1.4304 | 65.17 | 2 | 138.8 | 1.4 | 33.6 | 2.7 |
| 1 3 −4 | 1.4295 | 65.21 | 2 | 81.8 | 0.5 | 58.9 | 8.3 |
| 2 5 1 | 1.4264 | 65.37 | 2 | 56.3 | 0.2 | 34.8 | 2.9 |
| 4 2 5 | 1.4243 | 65.48 | 2 | 243.1 | 4.1 | 68.1 | 11.1 |
| 1 −3 4 | 1.4189 | 65.76 | 2 | 75.0 | 0.4 | 55.6 | 7.3 |
| 3 −1 5 | 1.4146 | 65.99 | 2 | 109.2 | 0.8 | 37.5 | 3.3 |
| 4 4 2 | 1.4102 | 66.22 | 2 | 259.3 | 4.6 | 110.6 | 28.7 |
| −1 5 1 | 1.4044 | 66.53 | 2 | 109.7 | 0.8 | 34.2 | 2.7 |
| 0 4 6 | 1.3980 | 66.87 | 2 | 213.3 | 3.0 | 59.4 | 8.2 |
| 4 4 1 | 1.3941 | 67.09 | 2 | 197.5 | 2.6 | 111.1 | 28.5 |
| 5 −1 1 | 1.3902 | 67.29 | 2 | 69.4 | 0.3 | 52.1 | 6.2 |
| 4 0 −4 | 1.3873 | 67.45 | 2 | 135.1 | 1.2 | 42.8 | 4.2 |
| 2 4 6 | 1.3812 | 67.79 | 2 | 200.3 | 2.6 | 61.9 | 8.7 |
| 0 4 −3 | 1.3689 | 68.49 | 2 | 138.6 | 1.2 | 36.1 | 2.9 |
| 1 3 7 | 1.3626 | 68.85 | 2 | 77.7 | 0.4 | 40.4 | 3.6 |
| 2 2 7 | 1.3622 | 68.87 | 2 | 65.8 | 0.3 | 74.8 | 12.4 |
| 2 −4 2 | 1.3619 | 68.89 | 2 | 102.9 | 0.7 | 35.1 | 2.7 |
| 2 2 −5 | 1.3607 | 68.96 | 2 | 169.5 | 1.8 | 114.9 | 29.3 |
| 3 5 2 | 1.3579 | 69.12 | 2 | 77.0 | 0.4 | 89.6 | 17.8 |
| 3 1 −5 | 1.3568 | 69.19 | 2 | 1.3 | 0.0 | 57.0 | 7.2 |
| 4 −2 3 | 1.3557 | 69.25 | 2 | 136.1 | 1.2 | 57.0 | 7.2 |
| −1 5 4 | 1.3510 | 69.52 | 2 | 30.2 | 0.1 | 39.7 | 3.5 |
| 5 1 −2 | 1.3451 | 69.87 | 2 | 48.6 | 0.1 | 52.1 | 5.9 |
| 5 3 1 | 1.3435 | 69.97 | 2 | 34.6 | 0.1 | 73.2 | 11.7 |
| −2 4 5 | 1.3430 | 70.00 | 2 | 76.4 | 0.4 | 57.3 | 7.2 |

## Limits

Texture, absorption, anomalous scattering and diffuse scattering are left out. Each ordering is periodic, so lines that come only from its order would be weaker, broader or absent in a disordered sample. With the force constants interpolated between the supercell's own wave vectors, ordering F1-1 has imaginary modes down to 0.75i THz, which are left out of any sum that meets them. At q = (−5/29, 2/29, 2/29) in the conventional cell's reciprocal axes, interpolation gives 0.75i THz, and a supercell that holds that wave vector gives 0.64 THz. So that mode is an artefact of the interpolation. False softness tends to overstate the atoms' thermal motion, and makes other values that hang on the lowest modes less sure. No separate long-range electric term is added to the phonons, so the splitting of longitudinal from transverse optical modes is missing at Γ and rough near it.
